# Inelastic neutron scattering: LuTa3SeBr22, polymorph S2

The nominal charges in LuTa3SeBr22 are Lu +3, Ta +5, Se +4 and Br -1.

The phonons here are calculated in the learned interatomic potential that was used for the structure search.

A neutron that creates a phonon loses that phonon's energy, so the scattering at each momentum transfer Q maps the spectrum. For one mode of angular frequency ω and eigenvector e, the strength is |Σ b·exp(−Q·U·Q/2)·(Q·e)/√m|²·(n + 1)·ħ/(2ω). Σ runs over the primitive cell's N atoms, b is the natural element's coherent scattering length in pymatgen's table, U the atom's mean square displacement, m its mass and n the mode's occupation. The dynamical matrix is taken at Q with the atoms' positions in its phases, so e already holds the phase factor through which the atoms interfere. S(Q, E) is the sum of the strengths in an energy bin, averaged over the directions of Q, and divided by N and by the bin's width. Modes under 0.1 THz are left out.

## Polymorph S2

The phonons are the learned potential's, from a supercell of 1431 atoms. In each of 40 shells of Q, 0.25 1/Å thick, 100 vectors were drawn at random. The table gives S(Q, E) in thousandths of fm² per meV and atom, averaged over ranges of Q in 1/Å. Empty rows are skipped. Below the optical modes the scattering comes from few of the vectors, and is the least sure. Warming fills the low modes, but its thermal factor also weakens every one-phonon line, so the warm spectrum can lie under the cold one at high energies.

| Energy (meV) | 20 K, Q 0 to 2 | 20 K, Q 2 to 4 | 20 K, Q 4 to 6 | 20 K, Q 6 to 8 | 20 K, Q 8 to 10 | 300 K, Q 2 to 10 |
| --- | --- | --- | --- | --- | --- | --- |
| 0.0 to 0.9 | 0.8 | 5.9 | 138.3 | 125.5 | 136.3 | 435.4 |
| 0.9 to 1.8 | 3.1 | 44.4 | 162.3 | 213.1 | 256.9 | 625.1 |
| 1.8 to 2.7 | 6.2 | 96.9 | 241.5 | 501.8 | 657.5 | 1033.9 |
| 2.7 to 3.6 | 14.0 | 152.5 | 338.2 | 596.7 | 896.2 | 1143.4 |
| 3.6 to 4.6 | 17.5 | 159.7 | 415.5 | 744.1 | 1113.0 | 1136.0 |
| 4.6 to 5.5 | 12.2 | 115.2 | 274.1 | 535.1 | 785.6 | 668.3 |
| 5.5 to 6.4 | 10.9 | 93.7 | 240.9 | 426.8 | 614.1 | 470.6 |
| 6.4 to 7.3 | 11.8 | 97.0 | 231.4 | 398.1 | 614.3 | 391.8 |
| 7.3 to 8.2 | 4.9 | 41.0 | 103.0 | 174.5 | 259.3 | 169.7 |
| 8.2 to 9.1 | 6.8 | 54.1 | 131.5 | 236.1 | 348.4 | 199.5 |
| 9.1 to 10.0 | 7.7 | 61.8 | 160.7 | 281.9 | 403.8 | 216.7 |
| 10.0 to 10.9 | 6.7 | 53.8 | 136.7 | 244.6 | 343.2 | 177.2 |
| 10.9 to 11.8 | 4.4 | 36.7 | 91.5 | 167.7 | 236.8 | 117.5 |
| 11.8 to 12.8 | 2.2 | 23.1 | 54.9 | 96.5 | 160.8 | 64.0 |
| 12.8 to 13.7 | 4.9 | 40.4 | 106.2 | 185.9 | 275.5 | 114.7 |
| 13.7 to 14.6 | 7.8 | 54.2 | 142.6 | 247.4 | 381.0 | 139.9 |
| 14.6 to 15.5 | 3.2 | 17.4 | 43.8 | 83.4 | 122.2 | 50.1 |
| 15.5 to 16.4 | 3.6 | 22.5 | 58.8 | 99.5 | 156.7 | 62.5 |
| 16.4 to 17.3 | 1.7 | 12.3 | 32.6 | 53.8 | 86.2 | 35.6 |
| 17.3 to 18.2 | 0.7 | 4.6 | 11.5 | 19.7 | 31.5 | 12.8 |
| 18.2 to 19.1 | 3.4 | 25.8 | 60.9 | 108.0 | 176.0 | 67.5 |
| 19.1 to 20.0 | 2.6 | 17.0 | 47.0 | 86.1 | 126.9 | 49.3 |
| 20.0 to 21.0 | 1.7 | 9.8 | 24.7 | 46.1 | 73.6 | 26.3 |
| 21.0 to 21.9 | 2.6 | 13.8 | 38.0 | 66.9 | 103.6 | 37.2 |
| 21.9 to 22.8 | 1.2 | 6.4 | 15.2 | 28.4 | 45.6 | 15.5 |
| 22.8 to 23.7 | 1.2 | 4.9 | 13.3 | 26.6 | 35.9 | 13.2 |
| 26.4 to 27.3 | 0.9 | 5.0 | 12.6 | 23.5 | 35.5 | 10.7 |
| 27.3 to 28.2 | 2.4 | 13.6 | 34.7 | 66.0 | 94.5 | 28.0 |
| 28.2 to 29.2 | 0.5 | 2.1 | 6.3 | 13.3 | 18.7 | 6.0 |
| 29.2 to 30.1 | 0.9 | 3.7 | 10.4 | 20.6 | 28.6 | 8.1 |
| 30.1 to 31.0 | 2.1 | 8.3 | 24.7 | 49.8 | 68.1 | 19.8 |
| 31.0 to 31.9 | 2.6 | 11.4 | 32.0 | 59.6 | 85.9 | 23.2 |
| 31.9 to 32.8 | 2.0 | 8.0 | 23.1 | 42.6 | 65.2 | 16.6 |
| 32.8 to 33.7 | 1.8 | 6.7 | 20.6 | 38.2 | 54.5 | 14.5 |
| 33.7 to 34.6 | 0.6 | 2.1 | 6.2 | 10.5 | 17.9 | 4.2 |
| 34.6 to 35.5 | 0.1 | 0.3 | 1.7 | 2.6 | 2.6 | 1.0 |

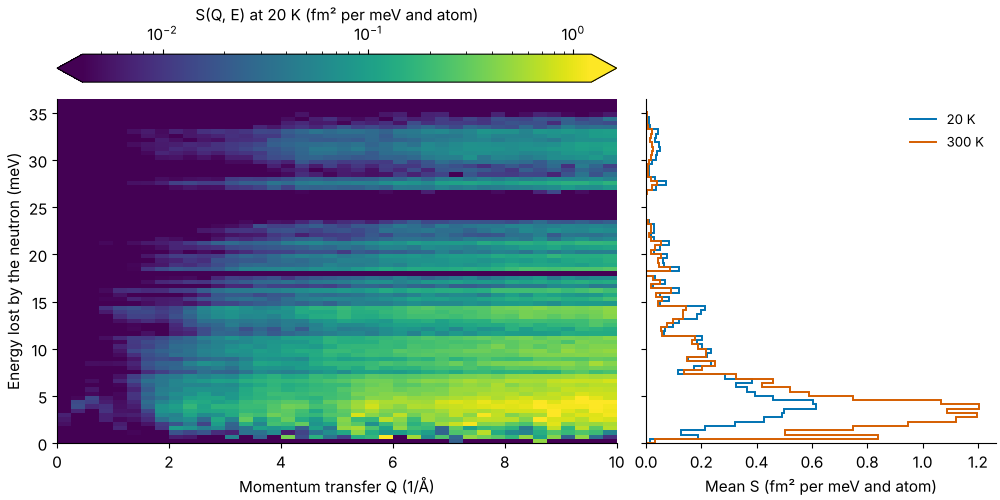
The coherent one-phonon scattering by a powder of S2 at 20 K (left, on a logarithmic scale), and its mean over Q from 2 to 10 1/Å at two temperatures (right). The speckle comes from sampling 100 vectors in each shell of Q.

These are the peaks of the mean spectrum at 20 K. A peak is a bin, 0.46 meV wide, that stands over three combined standard errors above the dip between it and any higher one. The search starts after the first bin that lies wholly above 0.1 THz, and at most the ten highest are listed.

| Energy (meV) | THz | S (fm² per meV and atom) | Standard error of S over ten batches of directions |
| --- | --- | --- | --- |
| 3.9 | 0.94 | 0.6131 | ±0.0152 |
| 6.6 | 1.60 | 0.3840 | ±0.0077 |
| 8.4 | 2.04 | 0.2350 | ±0.0057 |
| 9.8 | 2.37 | 0.2344 | ±0.0046 |
| 14.3 | 3.47 | 0.2136 | ±0.0027 |
| 15.3 | 3.69 | 0.0824 | ±0.0026 |
| 16.2 | 3.91 | 0.1178 | ±0.0019 |
| 18.4 | 4.46 | 0.1200 | ±0.0023 |
| 19.8 | 4.79 | 0.0756 | ±0.0019 |
| 21.2 | 5.12 | 0.0823 | ±0.0018 |

## Limits

As a test, six supercells were drawn from the harmonic phonons' own distribution of displacements, with zero-point motion. This is the rms force that the harmonic constants miss in them, as a share of the whole, at the first of 100, 300 and 600 K where it passes 40%. The test's supercell is smaller than the phonons', and has harmonic constants of its own. A large share need not shift an element's mean frequency much.

| T (K) | All atoms of S2 | Se | Br | Lu | Ta |
| --- | --- | --- | --- | --- | --- |
| 600 | 40% | 32% | 43% | 38% | 33% |

The bars cover the sampling alone. Incoherent scattering, absorption, scattering by several phonons and the modes' widths are left out, as is which Q and E an instrument can reach. With the force constants interpolated between the supercell's own wave vectors, S2 has imaginary modes down to 0.14i THz, which are left out of any sum that meets them. At q = (−1/26, 3/26, −3/26) in the conventional cell's reciprocal axes, interpolation gives 0.14i THz, and a supercell that holds that wave vector gives 0.24 THz. So that mode is an artefact of the interpolation. For Br in S2 43% of the rms force isn't harmonic at 600 K, so that element's motion is rough from there. No separate long-range electric term is added to the phonons, so the splitting of longitudinal from transverse optical modes is missing at Γ and rough near it.
